# Raman spectra of a single crystal: NaB4SbF16, polymorph S81

The nominal charges in NaB4SbF16 are Na +1, B +3, Sb +3 and F -1.

The modes are from r²SCAN+rVV10, and the response to a field from r²SCAN, in our DFT code.

A single crystal shows a mode's Raman tensor entry by entry. With the laser polarised along i and the analyser along j, a line's area goes as the square of the entry ij, summed over a degenerate mode's partners, times (ν₀ − ν)⁴ (n + 1)/ν, as in a powder. The tensors are those calculated for the Raman spectrum, in the Cartesian axes of the relaxed cell, and are printed in its log.

The largest area is that of the mode at 664 cm⁻¹ (Ag) in the geometry yy, where the squared entry is 1.8252 Å⁴/amu. With that as 100, at 532 nm and 300 K, the areas are:

| cm⁻¹ | Symmetry | xx | yy | zz | yz | xz | xy |
| --- | --- | --- | --- | --- | --- | --- | --- |
| 31.1 | Ag | 8.5 | 6.4 | 23.7 | 25.8 | 9.0 | 43.8 |
| 46.7 | Ag | 4.3 | 6.3 | 0.2 | 6.4 | 1.2 | 14.6 |
| 52.1 | Ag | 2.7 | 0.6 | 12.5 | 0.1 | 0.9 | 10.3 |
| 61.7 | Ag | 1.0 | 0.9 | 4.4 | 3.5 | 0.7 | 1.7 |
| 64.2 | Ag | 8.3 | 2.5 | 0.2 | 0.4 | 0.3 | 0.0 |
| 65.6 | Ag | 2.5 | 62.5 | 1.8 | 1.9 | 2.4 | 3.6 |
| 72.0 | Ag | 0.4 | 0.4 | 0.1 | 0.1 | 0.8 | 0.0 |
| 75.1 | Ag | 3.8 | 1.0 | 5.2 | 3.0 | 0.1 | 0.2 |
| 81.0 | Ag | 0.6 | 0.1 | 0.7 | 1.0 | 0.1 | 19.2 |
| 83.7 | Ag | 1.4 | 2.7 | 3.8 | 5.0 | 0.1 | 0.8 |
| 88.0 | Ag | 1.1 | 1.3 | 0.5 | 0.2 | 0.3 | 0.4 |
| 94.3 | Ag | 0.0 | 0.0 | 9.0 | 15.9 | 0.0 | 0.0 |
| 98.1 | Ag | 0.2 | 0.1 | 0.0 | 0.4 | 0.5 | 0.0 |
| 101.5 | Ag | 0.0 | 1.9 | 13.1 | 0.0 | 0.0 | 1.0 |
| 111.2 | Ag | 1.9 | 1.1 | 3.1 | 0.4 | 0.7 | 2.1 |
| 114.1 | Ag | 0.0 | 0.9 | 0.1 | 1.9 | 0.2 | 0.6 |
| 120.1 | Ag | 0.2 | 1.5 | 0.1 | 1.1 | 0.6 | 0.1 |
| 128.6 | Ag | 0.0 | 0.2 | 1.9 | 0.6 | 0.5 | 4.9 |
| 135.1 | Ag | 4.4 | 3.8 | 0.1 | 0.3 | 0.3 | 0.4 |
| 141.8 | Ag | 0.2 | 0.2 | 0.1 | 2.9 | 2.6 | 0.6 |
| 150.7 | Ag | 1.6 | 5.7 | 4.6 | 0.0 | 0.0 | 4.6 |
| 157.9 | Ag | 9.1 | 4.0 | 0.2 | 1.5 | 0.7 | 0.9 |
| 165.5 | Ag | 0.9 | 5.6 | 8.4 | 0.4 | 0.8 | 7.6 |
| 173.4 | Ag | 27.7 | 17.1 | 43.9 | 1.2 | 0.8 | 4.5 |
| 185.9 | Ag | 5.8 | 1.1 | 9.1 | 0.0 | 0.1 | 1.3 |
| 196.1 | Ag | 8.8 | 1.8 | 2.2 | 1.0 | 2.2 | 1.4 |
| 207.1 | Ag | 1.8 | 5.3 | 5.4 | 4.4 | 1.6 | 0.1 |
| 212.4 | Ag | 1.9 | 14.2 | 4.1 | 0.8 | 2.9 | 0.0 |
| 242.0 | Ag | 2.7 | 0.0 | 0.2 | 0.2 | 1.2 | 1.7 |
| 250.5 | Ag | 33.2 | 28.3 | 20.1 | 4.7 | 2.6 | 27.0 |
| 275.7 | Ag | 19.2 | 1.5 | 0.0 | 0.6 | 0.4 | 0.8 |
| 278.8 | Ag | 0.1 | 0.3 | 0.0 | 0.7 | 0.0 | 5.9 |
| 337.7 | Ag | 0.9 | 0.5 | 2.8 | 2.3 | 0.2 | 0.1 |
| 340.1 | Ag | 10.1 | 0.1 | 6.0 | 2.1 | 0.0 | 0.0 |
| 359.1 | Ag | 2.4 | 0.7 | 0.1 | 0.2 | 0.2 | 0.1 |
| 361.8 | Ag | 0.2 | 1.0 | 0.2 | 0.2 | 0.2 | 0.0 |
| 388.1 | Ag | 10.6 | 28.5 | 12.4 | 1.5 | 1.1 | 4.3 |
| 400.9 | Ag | 9.2 | 4.7 | 8.6 | 1.7 | 0.6 | 0.1 |
| 453.9 | Ag | 0.7 | 0.4 | 11.7 | 0.0 | 1.2 | 1.9 |
| 465.1 | Ag | 3.2 | 6.8 | 0.0 | 0.6 | 0.8 | 0.1 |
| 480.6 | Ag | 0.0 | 3.2 | 0.0 | 1.5 | 0.1 | 3.4 |
| 497.5 | Ag | 0.4 | 2.4 | 2.0 | 0.1 | 0.1 | 0.3 |
| 499.2 | Ag | 0.4 | 1.9 | 5.3 | 0.0 | 1.9 | 0.3 |
| 500.9 | Ag | 0.1 | 0.2 | 0.0 | 0.3 | 0.0 | 0.0 |
| 510.3 | Ag | 0.3 | 1.1 | 0.4 | 3.4 | 0.0 | 0.0 |
| 514.7 | Ag | 0.4 | 0.3 | 1.2 | 0.2 | 0.0 | 2.7 |
| 520.0 | Ag | 4.1 | 12.7 | 2.5 | 1.9 | 0.9 | 0.9 |
| 537.0 | Ag | 0.5 | 0.4 | 1.1 | 1.3 | 7.3 | 0.2 |
| 541.5 | Ag | 3.0 | 2.7 | 3.0 | 0.0 | 1.8 | 0.0 |
| 575.8 | Ag | 0.0 | 1.9 | 0.4 | 0.1 | 0.0 | 0.2 |
| 637.1 | Ag | 10.7 | 28.7 | 2.8 | 1.2 | 2.4 | 1.4 |
| 664.2 | Ag | 91.1 | 100.0 | 47.4 | 0.9 | 0.0 | 17.8 |
| 724.2 | Ag | 0.6 | 1.6 | 6.0 | 4.9 | 4.4 | 1.1 |
| 747.0 | Ag | 29.8 | 24.4 | 35.3 | 0.1 | 0.2 | 0.2 |
| 829.8 | Ag | 2.5 | 4.0 | 0.6 | 0.2 | 0.9 | 2.4 |
| 864.4 | Ag | 0.0 | 0.3 | 1.6 | 13.2 | 8.1 | 0.2 |
| 876.9 | Ag | 12.7 | 14.5 | 21.4 | 1.8 | 3.3 | 3.0 |
| 977.5 | Ag | 1.8 | 2.9 | 3.9 | 0.8 | 6.6 | 0.1 |
| 1050.2 | Ag | 13.4 | 6.9 | 27.7 | 0.9 | 0.7 | 3.4 |
| 1081.2 | Ag | 0.3 | 0.8 | 0.1 | 0.8 | 0.9 | 0.7 |
| 1184.5 | Ag | 0.2 | 1.3 | 0.6 | 0.5 | 3.5 | 5.3 |
| 1202.3 | Ag | 0.1 | 0.6 | 0.4 | 0.0 | 1.4 | 0.2 |
| 1231.7 | Ag | 5.0 | 0.0 | 1.0 | 6.7 | 0.2 | 0.0 |
| 1242.2 | Ag | 0.4 | 0.2 | 0.2 | 1.9 | 0.1 | 1.7 |
| 1282.8 | Ag | 0.6 | 0.0 | 1.4 | 1.2 | 1.0 | 1.0 |
| 1292.4 | Ag | 0.4 | 0.7 | 0.7 | 0.2 | 0.0 | 0.1 |

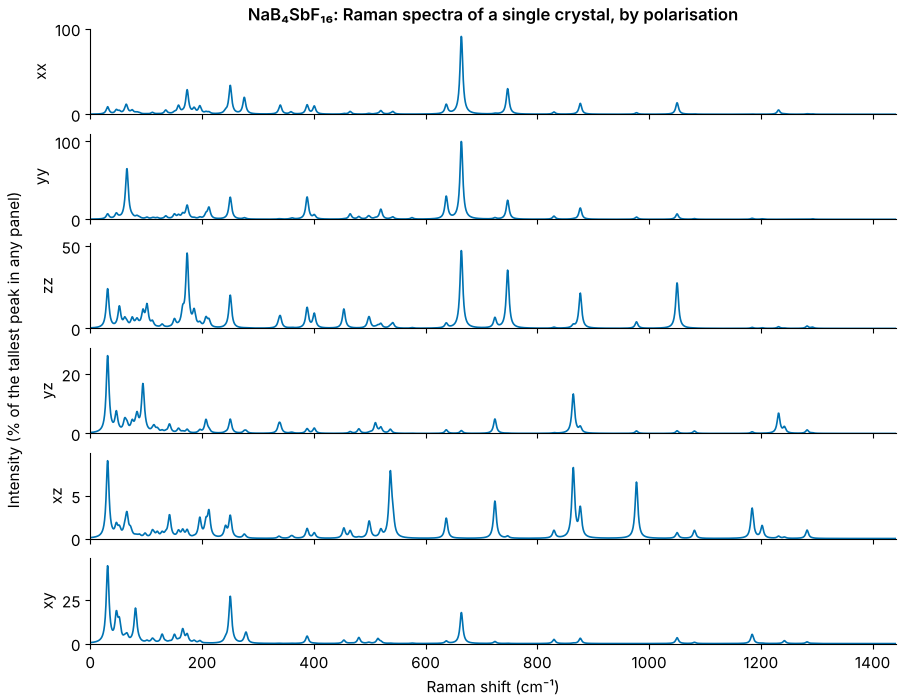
The Raman spectra of a single crystal of polymorph S81 of NaB4SbF16 at 532 nm and 300 K, with resonance left out. Each panel's two letters are the Cartesian axes along which the incoming and the scattered light are polarised, and each has its own scale. Lines are drawn 6 cm⁻¹ wide.
